# Inelastic neutron scattering: Y2Si3Se3F30, polymorph F2

The nominal charges in Y2Si3Se3F30 are Y +3, Si +4, Se +4 and F -1.

The phonons here are calculated in the learned interatomic potential that was used for the structure search.

A neutron that creates a phonon loses that phonon's energy, so the scattering at each momentum transfer Q maps the spectrum. For one mode of angular frequency ω and eigenvector e, the strength is |Σ b·exp(−Q·U·Q/2)·(Q·e)/√m|²·(n + 1)·ħ/(2ω). Σ runs over the primitive cell's N atoms, b is the natural element's coherent scattering length in pymatgen's table, U the atom's mean square displacement, m its mass and n the mode's occupation. The dynamical matrix is taken at Q with the atoms' positions in its phases, so e already holds the phase factor through which the atoms interfere. S(Q, E) is the sum of the strengths in an energy bin, averaged over the directions of Q, and divided by N and by the bin's width. Modes under 0.1 THz are left out.

Polymorph F2's values are those of ordering F2-1 (P1, 38 atoms) alone. It stands for 100% of the weight at 300 K, which is its own and that of any other orderings that weren't calculated and are assigned to it. It is periodic, so disorder among the sites isn't included.

## Polymorph F2

The phonons are the learned potential's, from a supercell of 2850 atoms. In each of 40 shells of Q, 0.25 1/Å thick, 100 vectors were drawn at random. The table gives S(Q, E) in thousandths of fm² per meV and atom, averaged over ranges of Q in 1/Å. Empty rows are skipped. Below the optical modes the scattering comes from few of the vectors, and is the least sure. Warming fills the low modes, but its thermal factor also weakens every one-phonon line, so the warm spectrum can lie under the cold one at high energies.

| Energy (meV) | 20 K, Q 0 to 2 | 20 K, Q 2 to 4 | 20 K, Q 4 to 6 | 20 K, Q 6 to 8 | 20 K, Q 8 to 10 | 300 K, Q 2 to 10 |
| --- | --- | --- | --- | --- | --- | --- |
| 0.0 to 2.6 | 4.9 | 60.4 | 143.1 | 227.8 | 330.6 | 545.3 |
| 2.6 to 5.2 | 13.5 | 99.8 | 257.4 | 360.3 | 519.5 | 434.9 |
| 5.2 to 7.8 | 10.0 | 76.5 | 191.5 | 275.1 | 413.8 | 241.9 |
| 7.8 to 10.3 | 5.7 | 49.5 | 115.2 | 183.4 | 268.9 | 143.2 |
| 10.3 to 12.9 | 3.2 | 35.5 | 84.3 | 131.2 | 193.4 | 92.9 |
| 12.9 to 15.5 | 3.3 | 42.0 | 99.5 | 154.2 | 229.7 | 102.3 |
| 15.5 to 18.1 | 2.3 | 30.4 | 74.6 | 118.4 | 180.0 | 76.4 |
| 18.1 to 20.7 | 1.8 | 22.9 | 51.7 | 90.7 | 132.6 | 59.0 |
| 20.7 to 23.3 | 1.3 | 11.6 | 27.5 | 43.9 | 69.3 | 29.6 |
| 23.3 to 25.8 | 1.3 | 9.8 | 23.6 | 42.3 | 60.3 | 25.5 |
| 25.8 to 28.4 | 1.3 | 10.0 | 23.9 | 40.8 | 59.0 | 17.8 |
| 28.4 to 31.0 | 0.7 | 6.4 | 16.4 | 29.7 | 38.7 | 13.2 |
| 31.0 to 33.6 | 1.0 | 10.0 | 24.4 | 40.4 | 56.8 | 16.4 |
| 33.6 to 36.2 | 1.9 | 16.5 | 41.1 | 66.4 | 94.0 | 27.2 |
| 36.2 to 38.8 | 1.0 | 8.7 | 23.8 | 38.8 | 55.9 | 18.3 |
| 38.8 to 41.3 | 0.1 | 0.9 | 2.6 | 4.5 | 6.9 | 2.0 |
| 41.3 to 43.9 | 2.0 | 10.5 | 28.5 | 46.2 | 62.9 | 11.9 |
| 43.9 to 46.5 | 1.0 | 6.3 | 16.1 | 27.4 | 38.5 | 8.3 |
| 46.5 to 49.1 | 2.0 | 9.2 | 27.4 | 45.5 | 61.1 | 12.9 |
| 49.1 to 51.7 | 3.1 | 11.0 | 32.2 | 56.5 | 75.2 | 19.5 |
| 51.7 to 54.3 | 1.0 | 3.6 | 10.6 | 18.9 | 25.6 | 7.5 |
| 54.3 to 56.9 | 0.6 | 2.1 | 6.4 | 12.7 | 16.9 | 5.0 |
| 56.9 to 59.4 | 0.3 | 1.3 | 4.2 | 7.1 | 10.2 | 3.1 |
| 59.4 to 62.0 | 0.7 | 4.3 | 14.8 | 24.1 | 34.3 | 10.4 |
| 62.0 to 64.6 | 0.8 | 4.7 | 14.6 | 25.3 | 35.7 | 11.3 |
| 64.6 to 67.2 | 0.5 | 3.7 | 9.9 | 17.2 | 26.0 | 7.7 |
| 67.2 to 69.8 | 0.1 | 0.7 | 1.8 | 2.6 | 4.0 | 1.3 |
| 69.8 to 72.4 | 0.0 | 0.1 | 0.2 | 0.3 | 0.6 | 0.2 |
| 77.5 to 80.1 | 0.1 | 1.1 | 2.4 | 4.6 | 5.9 | 1.0 |
| 80.1 to 82.7 | 0.2 | 1.6 | 3.1 | 5.6 | 7.4 | 1.3 |
| 82.7 to 85.3 | 0.4 | 1.9 | 4.3 | 8.4 | 10.7 | 2.3 |
| 85.3 to 87.9 | 0.8 | 1.9 | 5.7 | 11.6 | 14.3 | 4.2 |
| 87.9 to 90.4 | 0.5 | 3.4 | 6.7 | 13.6 | 18.1 | 4.2 |
| 90.4 to 93.0 | 0.3 | 2.1 | 3.9 | 7.7 | 10.4 | 2.0 |
| 93.0 to 95.6 | 0.6 | 2.9 | 5.6 | 11.7 | 14.9 | 2.9 |
| 95.6 to 98.2 | 0.2 | 1.4 | 2.8 | 5.5 | 7.0 | 1.5 |
| 98.2 to 100.8 | 0.4 | 1.4 | 3.1 | 6.4 | 8.2 | 1.3 |
| 100.8 to 103.4 | 0.2 | 1.2 | 2.2 | 4.9 | 6.4 | 1.7 |
| 103.4 to 106.0 | 0.0 | 0.1 | 0.1 | 0.4 | 0.3 | 0.1 |
| 106.0 to 108.5 | 0.0 | 0.0 | 0.0 | 0.0 | 0.0 | 0.0 |
| 121.5 to 124.0 | 0.0 | 0.0 | 0.0 | 0.0 | 0.0 | 0.0 |
| 124.0 to 126.6 | 0.1 | 0.9 | 1.0 | 2.8 | 2.6 | 0.4 |
| 126.6 to 129.2 | 0.1 | 0.7 | 0.9 | 2.3 | 2.4 | 0.3 |
| 129.2 to 131.8 | 0.1 | 0.8 | 1.0 | 2.8 | 2.3 | 0.3 |

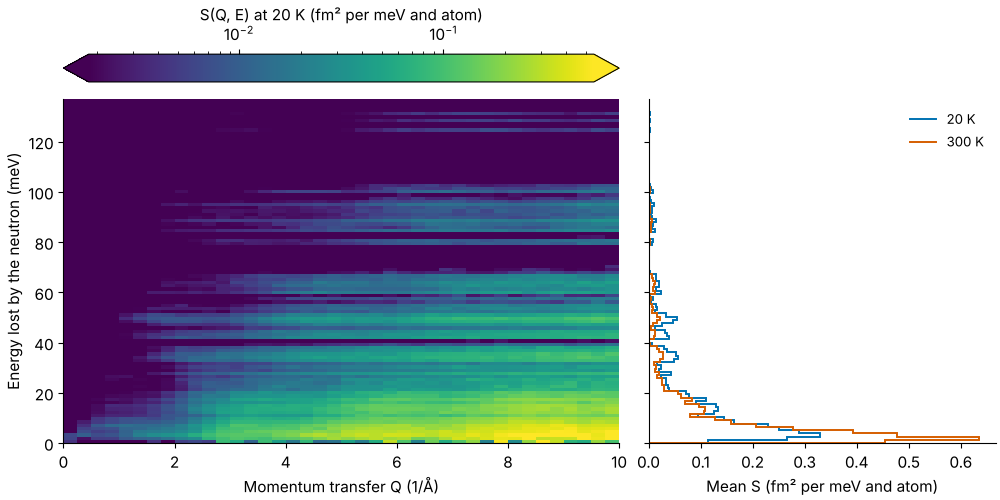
The coherent one-phonon scattering by a powder of F2 at 20 K (left, on a logarithmic scale), and its mean over Q from 2 to 10 1/Å at two temperatures (right). The speckle comes from sampling 100 vectors in each shell of Q.

These are the peaks of the mean spectrum at 20 K. A peak is a bin, 1.29 meV wide, that stands over three combined standard errors above the dip between it and any higher one. The search starts after the first bin that lies wholly above 0.1 THz, and at most the ten highest are listed.

| Energy (meV) | THz | S (fm² per meV and atom) | Standard error of S over ten batches of directions |
| --- | --- | --- | --- |
| 3.2 | 0.78 | 0.3299 | ±0.0058 |
| 13.6 | 3.28 | 0.1339 | ±0.0018 |
| 17.4 | 4.22 | 0.1105 | ±0.0018 |
| 27.8 | 6.72 | 0.0428 | ±0.0008 |
| 30.4 | 7.34 | 0.0249 | ±0.0004 |
| 34.2 | 8.28 | 0.0565 | ±0.0010 |
| 42.0 | 10.15 | 0.0386 | ±0.0004 |
| 49.7 | 12.03 | 0.0546 | ±0.0004 |
| 60.1 | 14.53 | 0.0238 | ±0.0004 |
| 64.0 | 15.46 | 0.0206 | ±0.0004 |

## Limits

As a test, six supercells were drawn from the harmonic phonons' own distribution of displacements, with zero-point motion. This is the rms force that the harmonic constants miss in them, as a share of the whole, at the first of 100, 300 and 600 K where it passes 40%. The test's supercell is smaller than the phonons', and has harmonic constants of its own. A large share need not shift an element's mean frequency much.

| T (K) | All atoms of F2 | F | Si | Se | Y |
| --- | --- | --- | --- | --- | --- |
| 300 | 49% | 54% | 36% | 43% | 30% |

The bars cover the sampling alone. Incoherent scattering, absorption, scattering by several phonons and the modes' widths are left out, as is which Q and E an instrument can reach. With the force constants interpolated between the supercell's own wave vectors, F2 has imaginary modes down to 0.39i THz, which are left out of any sum that meets them. At q = (0, 0, 1/2) in the conventional cell's reciprocal axes, interpolation gives 0.39i THz, and a supercell that holds that wave vector gives 0.30 THz. So that mode is an artefact of the interpolation. False softness tends to overstate the atoms' thermal motion, and makes other values that hang on the lowest modes less sure. In F2 49% of the rms force at 300 K isn't harmonic, so its values at that temperature and above are rough. No separate long-range electric term is added to the phonons, so the splitting of longitudinal from transverse optical modes is missing at Γ and rough near it.
